# The vibrations of NaLi6Cr8CuO28

The nominal charges in NaLi6Cr8CuO28 are Na +1, Li +1, Cr +6, Cu +1 and O -2. These are the harmonic vibrations of its low states, in a learned interatomic potential.

## S1, at 0.0 meV/atom

Harmonic phonons, in a supercell of 132 atoms: the mean frequency is 11.74 THz and the highest 30.85 THz.
This small supercell only interpolates most wave vectors, so imaginary modes in it are weak evidence of instability. They came out at q = (0, 0.5, 0.5), 1.54i THz (its cell is too large to follow); q = (0, 0.5, 0), 1.35i THz (its cell is too large to follow); q = (0, 0, 0.5), 1.07i THz (its cell is too large to follow).
On the mesh, 0.5% of the modes came out below 0.3i THz. Imaginary modes count as real in what follows.
The zero-point energy is 72.9 meV/atom. The vibrational free energy is 40.4 meV/atom at 300 K and -177.2 at 900 K, with entropies of 2.58 and 5.44 k per atom.

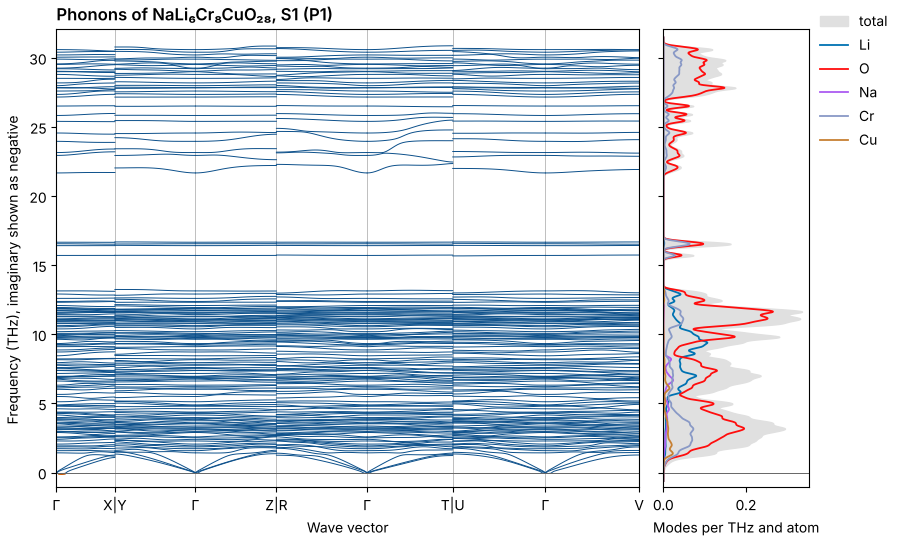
The phonon dispersion of S1, the lowest state, and its density of states by element, from finite displacements in a supercell of 1408 atoms in the learned potential, with no splitting of longitudinal and transverse optical modes at Γ. A branch dips to 0.12i THz, but only where it is interpolated: at the wave vectors that the supercell holds, none is imaginary. The search's smaller supercell had given 1.54i THz at q = (0, 0.5, 0.5), which this one doesn't bear out. The top tenth of the frequency range, which ends near 30.9 THz, is 73% O and 27% Cr by kinetic energy, and the lowest 15% of the modes are 58% O and 29% Cr.

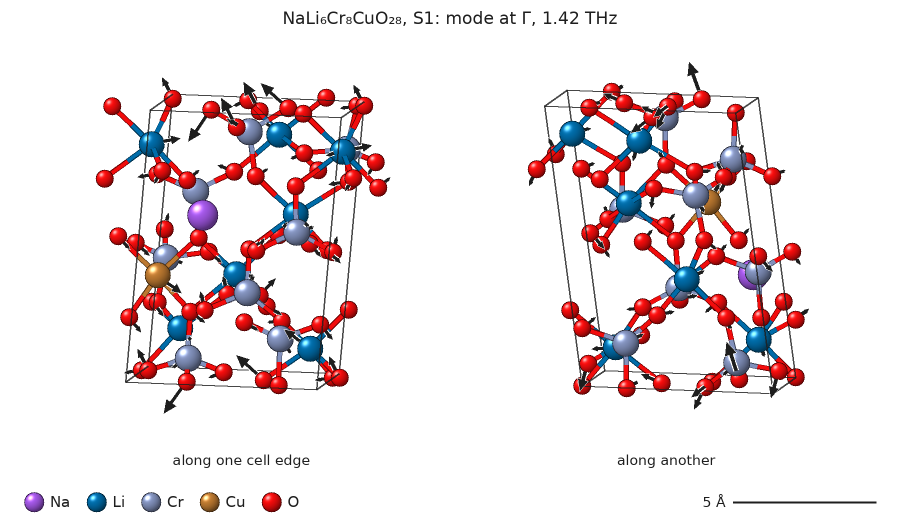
The lowest optical mode at Γ, in S1: 1.42 THz (47 cm⁻¹). By kinetic energy it is 55% O, 24% Cr and 15% Cu. The arrows give the atoms' displacements, much enlarged and seen along two edges of the cell. Those under 15% of the largest are left out.

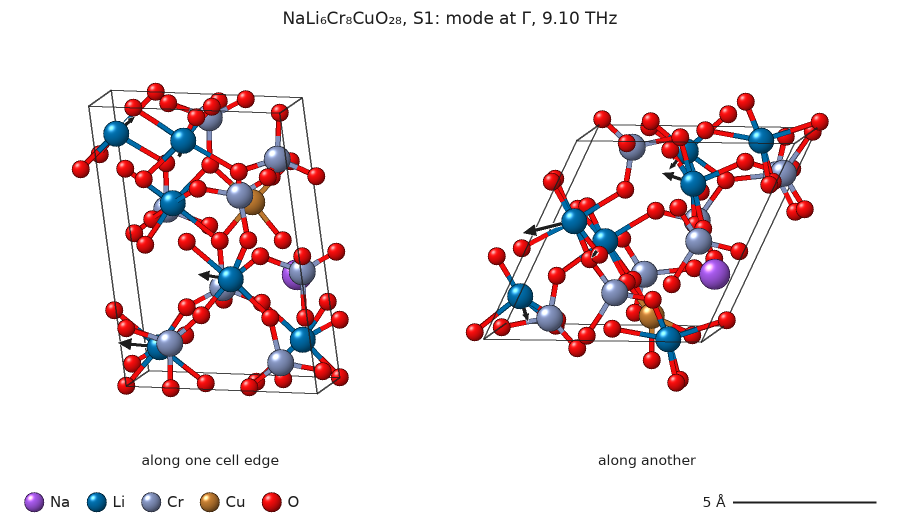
The mode at Γ in which Li carries most of the motion, in S1: 9.10 THz (304 cm⁻¹). By kinetic energy it is 80% Li and 15% O. The arrows give the atoms' displacements, much enlarged and seen along two edges of the cell. Those under 15% of the largest are left out.

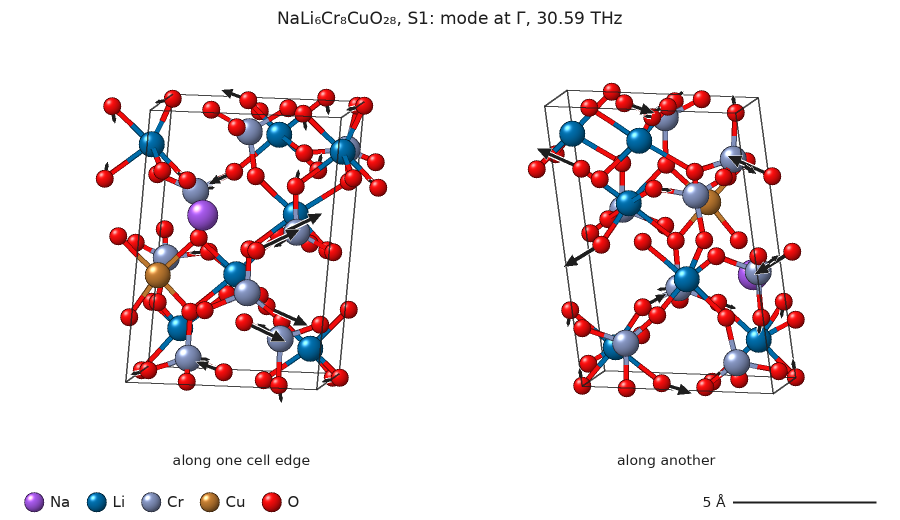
The highest mode at Γ, in S1: 30.59 THz (1020 cm⁻¹). By kinetic energy it is 71% O and 29% Cr. The arrows give the atoms' displacements, much enlarged and seen along two edges of the cell. Those under 15% of the largest are left out.

## S2, at 0.0 meV/atom

Harmonic phonons, in a supercell of 88 atoms: the mean frequency is 11.86 THz and the highest 30.44 THz.
This small supercell only interpolates most wave vectors, so imaginary modes in it are weak evidence of instability. They came out at q = (0, 0.5, 0), 1.93i THz (its cell is too large to follow); q = (0, 0.5, 0.5), 1.90i THz (its cell is too large to follow); q = (0, 0, 0.5), 1.04i THz (its cell is too large to follow); q = (0.5, 0, 0), 0.87i THz (its cell is too large to follow).
On the mesh, 0.9% of the modes came out below 0.3i THz. Imaginary modes count as real in what follows.
The zero-point energy is 73.7 meV/atom. The vibrational free energy is 42.3 meV/atom at 300 K and -171.7 at 900 K, with entropies of 2.52 and 5.37 k per atom.

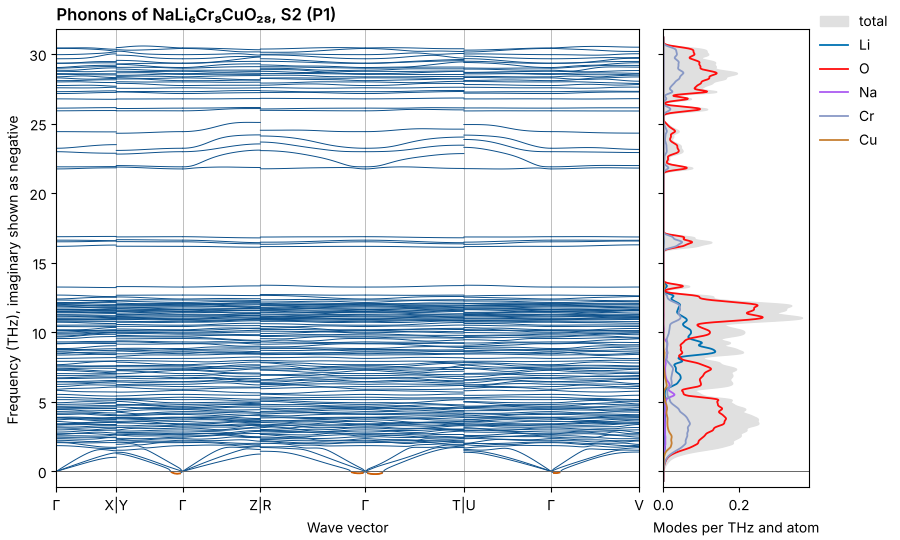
The phonon dispersion of S2, at 0.0 meV/atom, and its density of states by element, from finite displacements in a supercell of 704 atoms in the learned potential, with no splitting of longitudinal and transverse optical modes at Γ. A branch dips to 0.20i THz, but only where it is interpolated: at the wave vectors that the supercell holds, none is imaginary. The search's smaller supercell had given 1.93i THz at q = (0, 0.5, 0), which this one doesn't bear out. The top tenth of the frequency range, which ends near 30.6 THz, is 72% O and 27% Cr by kinetic energy, and the lowest 15% of the modes are 55% O and 31% Cr.

## S14, at +1.1 meV/atom

Harmonic phonons, in a supercell of 132 atoms: the mean frequency is 11.81 THz and the highest 30.62 THz.
This small supercell only interpolates most wave vectors, so imaginary modes in it are weak evidence of instability. They came out at q = (0, 0.5, 0.5), 1.95i THz (its cell is too large to follow); q = (0, 0.5, 0), 1.95i THz (its cell is too large to follow); q = (0.5, 0, 0), 1.08i THz (its cell is too large to follow); q = (0, 0, 0.5), 1.08i THz (its cell is too large to follow).
On the mesh, 0.6% of the modes came out below 0.3i THz. Imaginary modes count as real in what follows.
The zero-point energy is 73.3 meV/atom. The vibrational free energy is 41.0 meV/atom at 300 K and -175.9 at 900 K, with entropies of 2.57 and 5.42 k per atom.

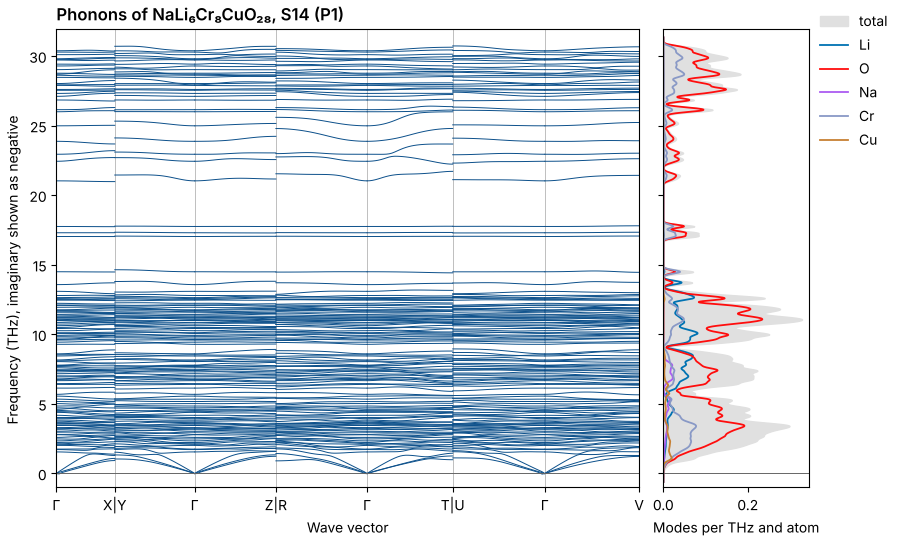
The phonon dispersion of S14, at +1.1 meV/atom, and its density of states by element, from finite displacements in a supercell of 1408 atoms in the learned potential, with no splitting of longitudinal and transverse optical modes at Γ. No branch is imaginary by more than 0.1i THz. The search's smaller supercell had given 1.95i THz at q = (0, 0.5, 0.5), which this one doesn't bear out. The top tenth of the frequency range, which ends near 30.7 THz, is 73% O and 27% Cr by kinetic energy, and the lowest 15% of the modes are 57% O and 29% Cr.
